# The vibrations of Mg5Sn4O2F14

The nominal charges in Mg5Sn4O2F14 are Mg +2, Sn +2, O -2 and F -1. These are the harmonic vibrations of its low states, in a learned interatomic potential.

## S1, at 0.0 meV/atom

Harmonic phonons, in a supercell of 100 atoms: the mean frequency is 8.44 THz and the highest 18.28 THz.
This small supercell only interpolates most wave vectors, so imaginary modes in it are weak evidence of instability. They came out at q = (0, 0.5, 0.5), 0.94i THz (its cell is too large to follow); q = (0, 0.5, 0), 0.93i THz (its cell is too large to follow); q = (0.5, 0, 0), 0.58i THz (its cell is too large to follow); q = (0.5, 0, 0.5), 0.49i THz (its cell is too large to follow).
On the mesh, 0.2% of the modes came out below 0.3i THz. Imaginary modes count as real in what follows.
The zero-point energy is 52.4 meV/atom. The vibrational free energy is 15.7 meV/atom at 300 K and -227.9 at 900 K, with entropies of 2.94 and 6.00 k per atom.

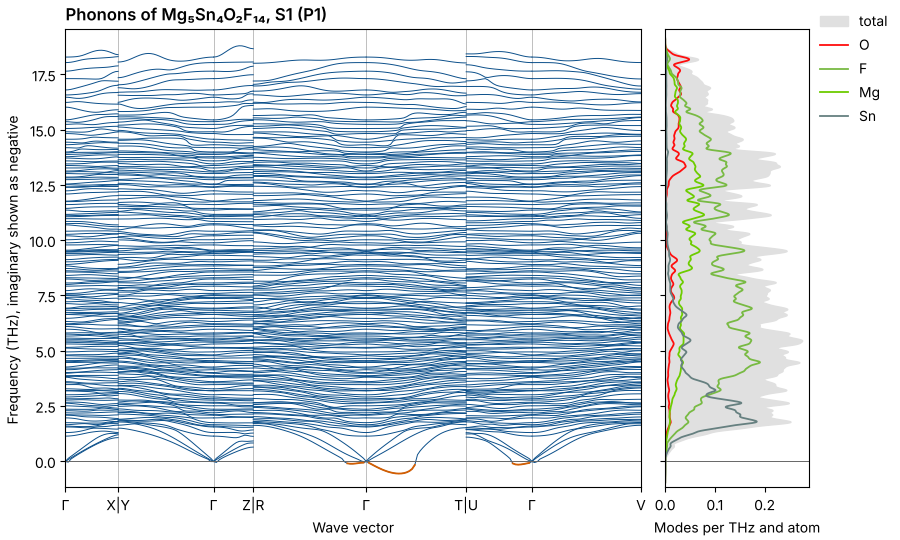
The phonon dispersion of S1, the lowest state, and its density of states by element, from finite displacements in a supercell of 800 atoms in the learned potential, with no splitting of longitudinal and transverse optical modes at Γ. A branch dips to 0.56i THz, but only where it is interpolated: at the wave vectors that the supercell holds, none is imaginary. The search's smaller supercell had given 0.94i THz at q = (0, 0.5, 0.5), which this one doesn't bear out. The top tenth of the frequency range, which ends near 18.7 THz, is 51% O, 27% F and 18% Mg by kinetic energy, and the lowest 15% of the modes are 61% Sn and 29% F.

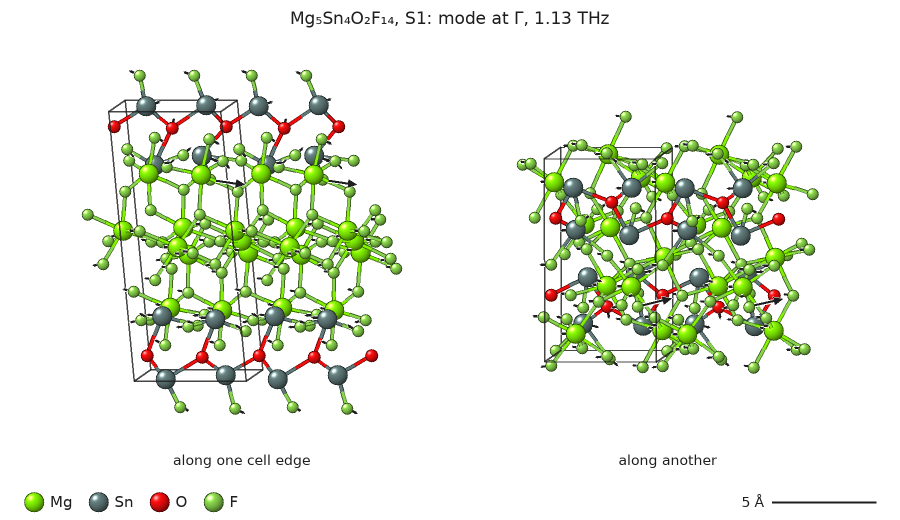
The lowest optical mode at Γ, in S1: 1.13 THz (38 cm⁻¹). By kinetic energy it is 48% Sn and 42% F. The arrows give the atoms' displacements, much enlarged and seen along two edges of the cell. Those under 15% of the largest are left out.

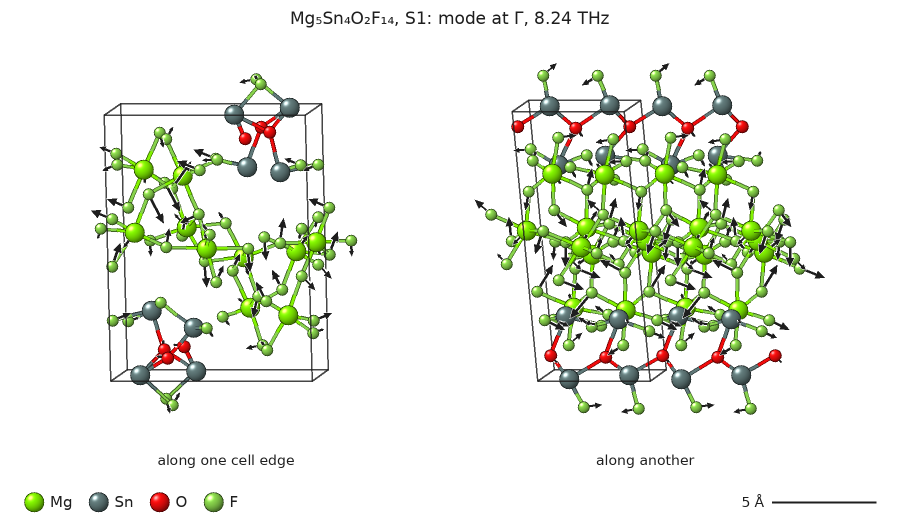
The mode at Γ in which F carries most of the motion, in S1: 8.24 THz (275 cm⁻¹). By kinetic energy it is 88% F. The arrows give the atoms' displacements, much enlarged and seen along two edges of the cell. Those under 15% of the largest are left out.

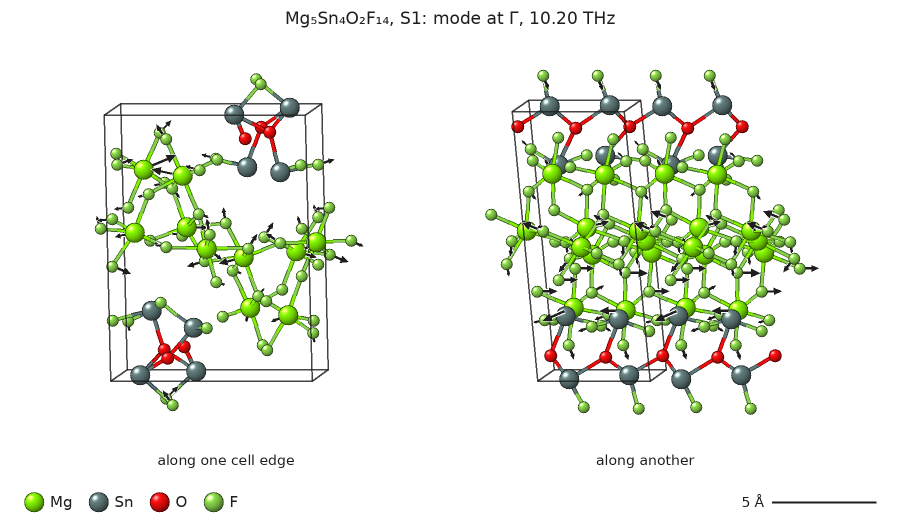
The mode at Γ in which Mg carries most of the motion, in S1: 10.20 THz (340 cm⁻¹). By kinetic energy it is 52% Mg and 44% F. The arrows give the atoms' displacements, much enlarged and seen along two edges of the cell. Those under 15% of the largest are left out.

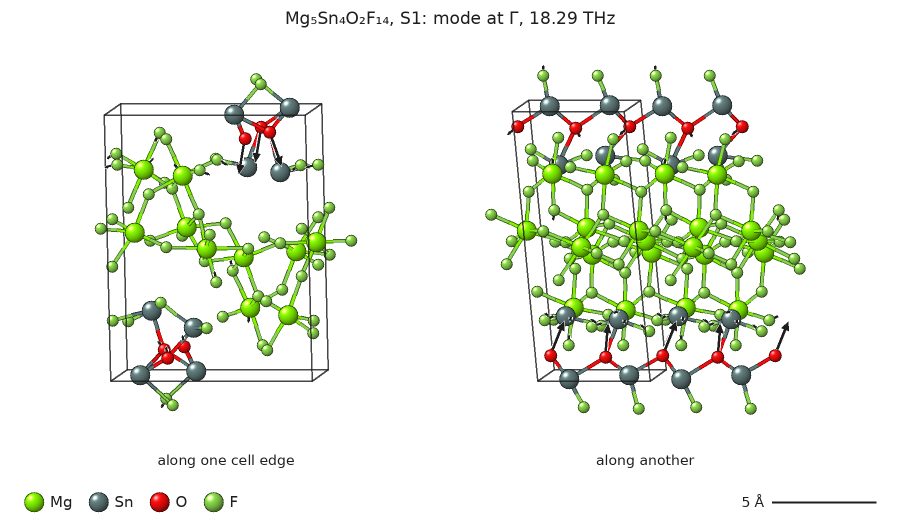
The highest mode at Γ, in S1: 18.29 THz (610 cm⁻¹). By kinetic energy it is 64% O and 19% F. The arrows give the atoms' displacements, much enlarged and seen along two edges of the cell. Those under 15% of the largest are left out.

## S29, at +7.9 meV/atom

Harmonic phonons, in a supercell of 100 atoms: the mean frequency is 8.42 THz and the highest 18.26 THz.
At the few wave vectors tested for instability, no mode lies below 0.3i THz.
The zero-point energy is 52.2 meV/atom. The vibrational free energy is 15.8 meV/atom at 300 K and -227.7 at 900 K, with entropies of 2.94 and 6.00 k per atom.

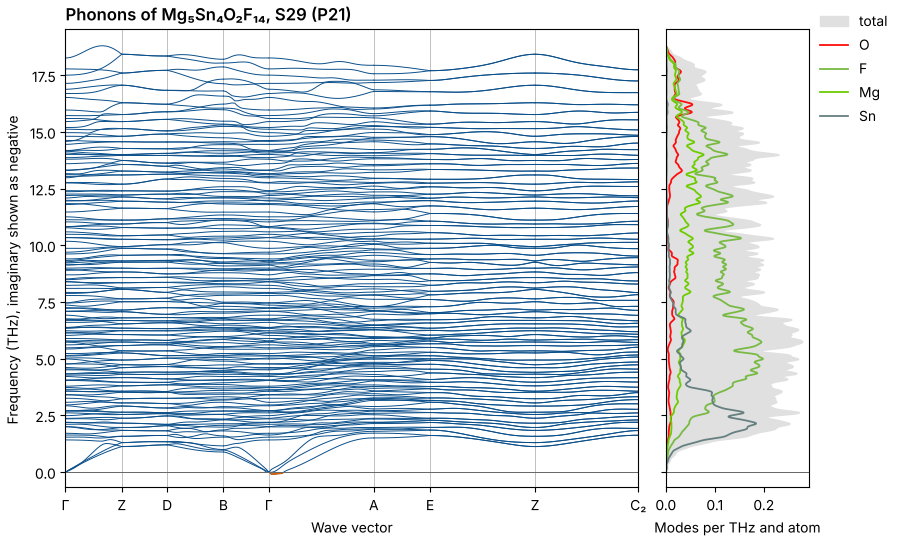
The phonon dispersion of S29, at +7.9 meV/atom, and its density of states by element, from finite displacements in a supercell of 800 atoms in the learned potential, with no splitting of longitudinal and transverse optical modes at Γ. No branch is imaginary by more than 0.1i THz. The top tenth of the frequency range, which ends near 18.7 THz, is 35% O, 35% F and 26% Mg by kinetic energy, and the lowest 15% of the modes are 62% Sn and 28% F.

## S36, at +9.1 meV/atom

Harmonic phonons, in a supercell of 100 atoms: the mean frequency is 8.41 THz and the highest 19.13 THz.
This small supercell only interpolates most wave vectors, so imaginary modes in it are weak evidence of instability. They came out at q = (0, 0.5, 0.5), 1.08i THz (its cell is too large to follow); q = (0, 0.5, 0), 0.97i THz (its cell is too large to follow).
On the mesh, 0.3% of the modes came out below 0.3i THz. Imaginary modes count as real in what follows.
The zero-point energy is 52.2 meV/atom. The vibrational free energy is 15.1 meV/atom at 300 K and -229.5 at 900 K, with entropies of 2.96 and 6.02 k per atom.

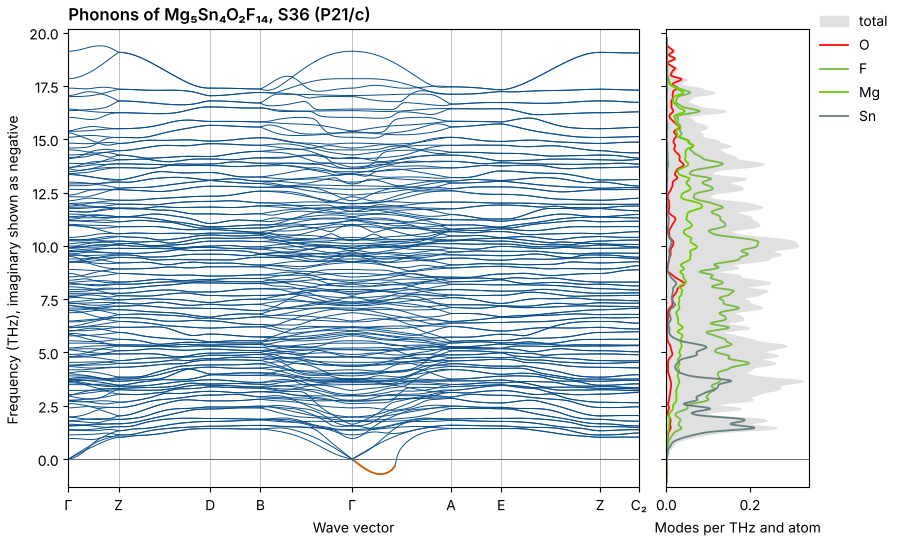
The phonon dispersion of S36, at +9.1 meV/atom, and its density of states by element, from finite displacements in a supercell of 800 atoms in the learned potential, with no splitting of longitudinal and transverse optical modes at Γ. A branch dips to 0.70i THz, but only where it is interpolated: at the wave vectors that the supercell holds, none is imaginary. The search's smaller supercell had given 1.08i THz at q = (0, 0.5, 0.5), which this one doesn't bear out. The top tenth of the frequency range, which ends near 19.4 THz, is 68% O and 16% F by kinetic energy, and the lowest 15% of the modes are 59% Sn and 30% F.
